# The orderings of Hg3Bi5Cl28 on framework F3

The nominal charges in Hg3Bi5Cl28 are Hg +1, Bi +5 and Cl -1. This lists ways in which its elements can be arranged on one framework, each relaxed, atoms and cell together. These energies come from a learned interatomic potential, not from DFT, and are for static structures at zero pressure.

Framework F3 was taken from state S11. In its cell of 36 atoms, Hg and Bi share sites, which gives 56 arrangements. With the shared sites taken as alike it has space group P1, and 1 symmetry operations map the cell on itself. Symmetry leaves 56 distinct ones, and all were relaxed. In 42 the atoms left the framework as they relaxed.

The mean cell, in Å and degrees: a 8.017, b 9.584, c 15.391, α 78.1, β 75.0, γ 65.2
Its other atoms, in fractional coordinates:
Cl 0.254 0.516 0.479
Cl 0.631 0.531 0.478
Cl 0.276 0.306 0.067
Cl 0.049 0.364 0.287
Cl 0.609 0.703 0.378
Cl 0.989 0.692 0.130
Cl 0.636 0.863 0.561
Cl 0.570 0.862 0.799
Cl 0.991 0.115 0.139
Cl 0.825 0.141 0.442
Cl 0.578 0.214 0.868
Cl 0.908 0.220 0.657
Cl 0.497 0.563 0.716
Cl 0.439 0.593 0.951
Cl 0.581 0.912 0.026
Cl 0.003 0.540 0.474
Cl 0.714 0.295 0.046
Cl 0.553 0.430 0.267
Cl 0.096 0.817 0.302
Cl 0.514 0.771 0.126
Cl 0.146 0.848 0.564
Cl 0.073 0.864 0.799
Cl 0.533 0.013 0.259
Cl 0.277 0.157 0.469
Cl 0.114 0.195 0.855
Cl 0.447 0.220 0.652
Cl 0.992 0.562 0.715
Cl 0.936 0.561 0.944
The shared sites:
1 0.932 0.412 0.116
2 0.799 0.005 0.723
3 0.690 0.090 0.333
4 0.707 0.456 0.828
5 0.270 0.535 0.189
6 0.336 0.974 0.677
7 0.188 0.990 0.402
8 0.236 0.412 0.804

Each line gives the elements on the shared sites in that order, the space group before relaxing if it isn't P1, the number of arrangements that symmetry makes the same as this one, the relaxed volume in Å³/atom, and the energy in meV per atom above the lowest state of Hg3Bi5Cl28 that the search found. 

Bi Hg Bi Hg Bi Bi Hg Bi, ×1, 29.66, +23.3, left the framework
Bi Bi Hg Hg Bi Bi Bi Hg, ×1, 29.66, +26.7, left the framework
Hg Bi Bi Hg Bi Bi Bi Hg, ×1, 29.61, +25.0, left the framework
Bi Bi Bi Hg Hg Hg Bi Bi, ×1, 28.77, +24.1
Bi Hg Bi Hg Bi Hg Bi Bi, ×1, 29.59, +34.9, left the framework
Bi Bi Bi Hg Hg Bi Hg Bi, ×1, 28.31, +20.3, left the framework
Hg Bi Bi Bi Bi Bi Hg Hg, ×1, 29.65, +21.4, left the framework
Hg Hg Hg Bi Bi Bi Bi Bi, ×1, 28.38, +26.9, left the framework
Bi Bi Bi Bi Hg Hg Hg Bi, ×1, 28.26, +29.3, left the framework
Bi Bi Hg Bi Bi Bi Hg Hg, ×1, 28.23, +19.4, left the framework
Hg Bi Bi Bi Bi Hg Bi Hg, ×1, 29.12, +27.8, left the framework
Hg Bi Hg Bi Hg Bi Bi Bi, ×1, 28.29, +13.2, left the framework
Bi Hg Bi Bi Bi Hg Hg Bi, ×1, 30.07, +23.7, left the framework
Bi Bi Hg Bi Bi Hg Bi Hg, ×1, 29.11, +27.9, left the framework
Bi Hg Bi Bi Bi Bi Hg Hg, ×1, 28.66, +36.4, left the framework
Bi Bi Bi Bi Hg Hg Bi Hg, ×1, 29.14, +27.6
Bi Bi Hg Bi Bi Hg Hg Bi, ×1, 28.36, +18.5
Hg Hg Bi Bi Hg Bi Bi Bi, ×1, 28.35, +28.4, left the framework
Bi Hg Bi Bi Bi Hg Bi Hg, ×1, 30.51, +37.6, left the framework
Bi Bi Bi Bi Hg Bi Hg Hg, ×1, 29.35, +21.9, left the framework
Bi Hg Hg Bi Hg Bi Bi Bi, ×1, 28.13, +24.8
Hg Bi Bi Bi Bi Hg Hg Bi, ×1, 28.57, +28.0, left the framework
Hg Bi Bi Hg Bi Bi Hg Bi, ×1, 28.39, +34.3
Bi Bi Hg Hg Bi Bi Hg Bi, ×1, 28.27, +20.3
Bi Hg Bi Hg Bi Bi Bi Hg, ×1, 29.00, +34.9, left the framework
Bi Bi Bi Hg Hg Bi Bi Hg, ×1, 29.01, +20.7, left the framework
Hg Bi Bi Hg Bi Hg Bi Bi, ×1, 29.14, +29.6
Bi Bi Hg Hg Bi Hg Bi Bi, ×1, 28.42, +33.9, left the framework
Hg Bi Bi Bi Hg Bi Bi Hg, ×1, 29.24, +20.5, left the framework
Bi Hg Bi Bi Hg Bi Hg Bi, ×1, 28.19, +23.2, left the framework
Hg Bi Hg Bi Bi Hg Bi Bi, ×1, 28.26, +28.1, left the framework
Bi Bi Hg Bi Hg Bi Bi Hg, ×1, 28.68, +12.1, left the framework
Bi Hg Hg Bi Bi Bi Bi Hg, ×1, 28.26, +45.9
Bi Hg Bi Bi Hg Hg Bi Bi, ×1, 29.71, +21.3, left the framework
Hg Bi Hg Bi Bi Bi Hg Bi, ×1, 28.15, +16.0
Hg Hg Bi Bi Bi Bi Bi Hg, ×1, 29.82, +31.5, left the framework
Bi Hg Bi Hg Hg Bi Bi Bi, ×1, 29.14, +39.4
Bi Bi Bi Hg Bi Hg Hg Bi, ×1, 28.86, +37.5
Hg Bi Hg Hg Bi Bi Bi Bi, ×1, 28.33, +36.0
Bi Bi Bi Hg Bi Hg Bi Hg, ×1, 30.48, +32.5, left the framework
Hg Bi Bi Hg Hg Bi Bi Bi, ×1, 28.39, +20.5, left the framework
Bi Bi Hg Hg Hg Bi Bi Bi, ×1, 28.08, +15.8, left the framework
Bi Bi Bi Hg Bi Bi Hg Hg, ×1, 29.31, +23.1, left the framework
Bi Hg Hg Hg Bi Bi Bi Bi, ×1, 28.41, +34.7, left the framework
Hg Hg Bi Hg Bi Bi Bi Bi, ×1, 29.72, +40.7, left the framework
Hg Hg Bi Bi Bi Hg Bi Bi, ×1, 29.65, +31.7, left the framework
Bi Bi Hg Bi Hg Bi Hg Bi, ×1, 28.02, +0.8
Bi Hg Bi Bi Hg Bi Bi Hg, ×1, 28.75, +32.7, left the framework
Bi Bi Bi Bi Bi Hg Hg Hg, ×1, 29.28, +29.2, left the framework
Hg Bi Bi Bi Hg Bi Hg Bi, ×1, 28.45, +22.7, left the framework
Bi Hg Hg Bi Bi Hg Bi Bi, ×1, 28.74, +32.2
Hg Hg Bi Bi Bi Bi Hg Bi, ×1, 29.00, +25.5, left the framework
Bi Bi Hg Bi Hg Hg Bi Bi, ×1, 28.23, +13.9, left the framework
Hg Bi Hg Bi Bi Bi Bi Hg, ×1, 28.65, +26.9, left the framework
Hg Bi Bi Bi Hg Hg Bi Bi, ×1, 28.54, +20.3, left the framework
Bi Hg Hg Bi Bi Bi Hg Bi, ×1, 29.33, +22.6, left the framework

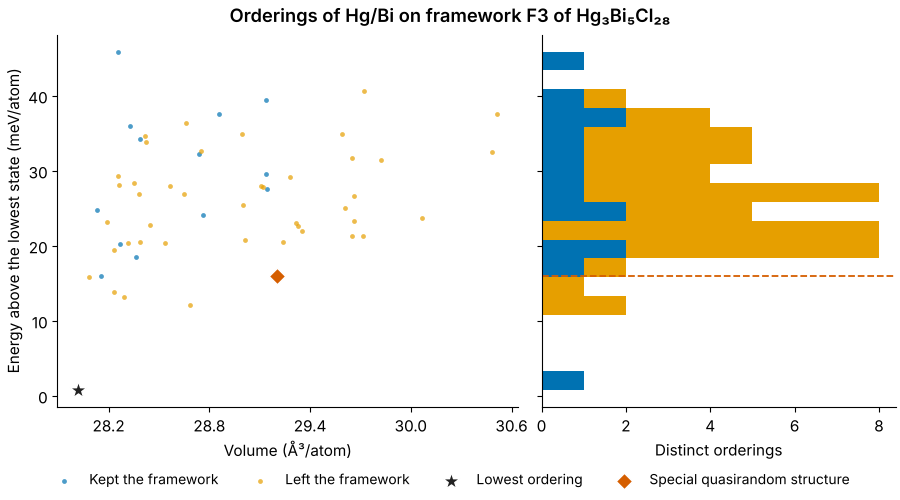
The 56 distinct orderings of Hg/Bi in the 36-atom cell of framework F3 lie from +0.8 to +45.9 meV/atom once relaxed. The special quasirandom structure lies at +16.0. The mean over all arrangements is +26.4. In 42 the atoms left the framework.
